# Powder patterns and thermal motion: TiSi3PbSe9, polymorph F2

DFT here is VASP in r²SCAN+rVV10.

The nominal charges in TiSi3PbSe9 are Ti +4, Si +4, Pb +2 and Se -2.

The phonons here are calculated in the learned interatomic potential that was used for the structure search.

A powder pattern is how a laboratory would recognise the phase. The lines' places follow from the cell by Bragg's law, λ = 2d sin θ, and their strengths from the structure factor F = Σ f·exp(−2π² g·U·g)·exp(2πi g·r), summed over the atoms. Here g is the reciprocal vector of length 1/d, r an atom's place, U its tensor of mean square displacements, and f its scattering strength. For X-rays f starts at the atomic number and falls with sin θ/λ, and for neutrons it's a fixed length, which doesn't grow with the atomic number. Both come from standard tables for neutral, natural atoms. The wavelength is set to λ = 1.5406 Å (copper Kα₁) throughout.

Polymorph F2's values are those of ordering F2-1 (P-1, 56 atoms) alone. It stands for 100% of the weight at 300 K, which is its own and that of any other orderings that weren't calculated and are assigned to it. It is periodic, so disorder among the sites isn't included.

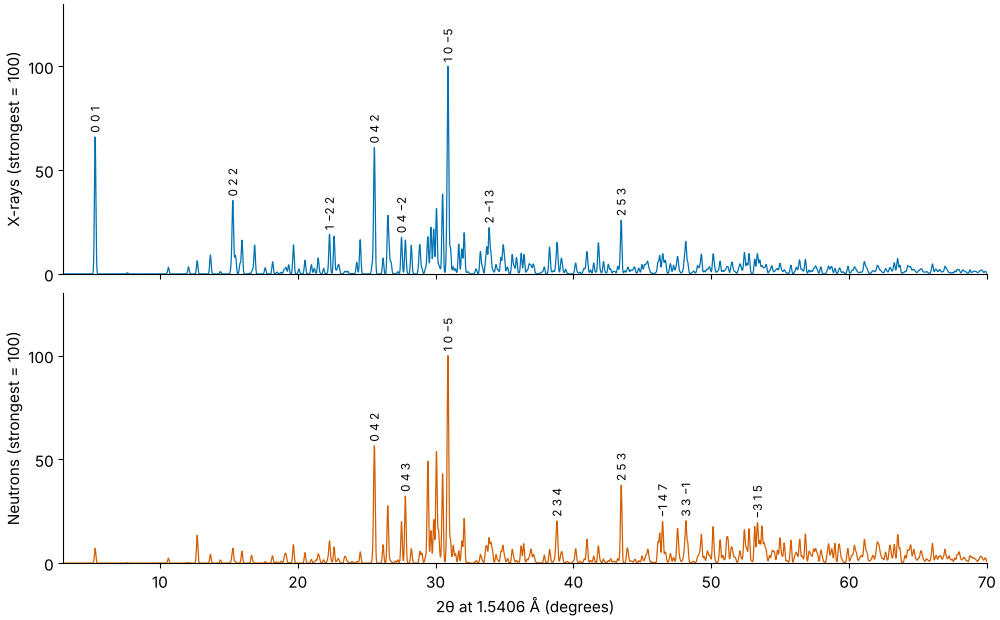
The calculated powder pattern of F2, for X-rays (top) and neutrons (bottom). Lines are given a full width of 0.12°, and some strong peaks are labelled, in the conventional cell of F2, by the reflection that adds the most at their top.

## Polymorph F2

DFT's static cell, in P-1, has a = 6.136, b = 14.655 and c = 16.666 Å, with α = 84.2°, β = 88.1° and γ = 87.7°. The thermal strain comes from the learned potential's phonons in twelve strained cells. To first order it is the elastic compliance times Σ E·γ/V, where E is a mode's energy with its zero-point part, γ its Grüneisen tensor and V the volume. At 300 K that gives 0.36%, 0.53% and 0.49% along a, b and c. The cell then has a = 6.158, b = 14.733 and c = 16.748 Å, with α = 84.3°, β = 88.0° and γ = 87.8°, which is 1.4% larger in volume. The fractional coordinates are left as DFT's.

### Thermal motion

An atom of mass m has U = Σ E·e·e*/(m·ω²), averaged over the mesh's wave vectors and summed over the branches, where E is a mode's energy with its zero-point part and e the atom's part of its eigenvector. These come from the learned potential's harmonic phonons, on a mesh of 12×6×4. A finite mesh misses a little of the longest waves' motion. At 300 K the distinct sites have the following, in Å², with B = 8π²U for the mean.

| Element and Wyckoff letter | x | y | z | Least U | Middle | Greatest | Mean U | B |
| --- | --- | --- | --- | --- | --- | --- | --- | --- |
| Si i | 0.4809 | 0.8429 | 0.9452 | 0.0112 | 0.0150 | 0.0206 | 0.0156 | 1.23 |
| Si i | 0.2954 | 0.6793 | 0.0319 | 0.0112 | 0.0143 | 0.0202 | 0.0152 | 1.20 |
| Si i | 0.9646 | 0.9191 | 0.8367 | 0.0114 | 0.0147 | 0.0184 | 0.0148 | 1.17 |
| Si i | 0.8123 | 0.5963 | 0.1397 | 0.0128 | 0.0130 | 0.0177 | 0.0145 | 1.14 |
| Si i | 0.7568 | 0.6898 | 0.3306 | 0.0109 | 0.0124 | 0.0176 | 0.0136 | 1.07 |
| Si i | 0.0407 | 0.8003 | 0.6594 | 0.0105 | 0.0125 | 0.0164 | 0.0131 | 1.04 |
| Ti i | 0.1904 | 0.7024 | 0.4496 | 0.0105 | 0.0147 | 0.0184 | 0.0145 | 1.15 |
| Ti i | 0.6147 | 0.7778 | 0.5406 | 0.0116 | 0.0139 | 0.0182 | 0.0146 | 1.15 |
| Se i | 0.4758 | 0.6248 | 0.5288 | 0.0124 | 0.0161 | 0.0232 | 0.0172 | 1.36 |
| Se i | 0.3226 | 0.8562 | 0.4640 | 0.0115 | 0.0151 | 0.0214 | 0.0160 | 1.26 |
| Se i | 0.4085 | 0.8000 | 0.6757 | 0.0104 | 0.0138 | 0.0284 | 0.0175 | 1.39 |
| Se i | 0.3318 | 0.8219 | 0.0728 | 0.0123 | 0.0177 | 0.0293 | 0.0198 | 1.56 |
| Se i | 0.9506 | 0.6760 | 0.5971 | 0.0117 | 0.0130 | 0.0133 | 0.0127 | 1.00 |
| Se i | 0.8155 | 0.8974 | 0.9647 | 0.0117 | 0.0133 | 0.0297 | 0.0182 | 1.44 |
| Se i | 0.4468 | 0.7003 | 0.9045 | 0.0124 | 0.0165 | 0.0255 | 0.0182 | 1.43 |
| Se i | 0.3189 | 0.9574 | 0.8601 | 0.0115 | 0.0176 | 0.0208 | 0.0166 | 1.31 |
| Se i | 0.3894 | 0.6872 | 0.3142 | 0.0104 | 0.0142 | 0.0305 | 0.0184 | 1.45 |
| Se i | 0.9075 | 0.7807 | 0.7895 | 0.0112 | 0.0148 | 0.0209 | 0.0156 | 1.23 |
| Se i | 0.8471 | 0.8085 | 0.3991 | 0.0112 | 0.0131 | 0.0151 | 0.0131 | 1.04 |
| Se i | 0.8832 | 0.7252 | 0.2003 | 0.0118 | 0.0145 | 0.0226 | 0.0163 | 1.29 |
| Se i | 0.1107 | 0.5373 | 0.7899 | 0.0156 | 0.0231 | 0.0421 | 0.0269 | 2.12 |
| Se i | 0.8607 | 0.9123 | 0.5784 | 0.0132 | 0.0138 | 0.0176 | 0.0149 | 1.17 |
| Se i | 0.9417 | 0.5733 | 0.4060 | 0.0140 | 0.0151 | 0.0169 | 0.0153 | 1.21 |
| Se i | 0.4565 | 0.5617 | 0.1131 | 0.0116 | 0.0152 | 0.0241 | 0.0170 | 1.34 |
| Se i | 0.1219 | 0.9544 | 0.2416 | 0.0164 | 0.0231 | 0.0326 | 0.0240 | 1.90 |
| Se i | 0.9563 | 0.6304 | 0.0120 | 0.0125 | 0.0128 | 0.0268 | 0.0173 | 1.37 |
| Pb i | 0.5095 | 0.0001 | 0.6776 | 0.0183 | 0.0263 | 0.0316 | 0.0254 | 2.00 |
| Pb i | 0.2693 | 0.4924 | 0.2946 | 0.0186 | 0.0264 | 0.0327 | 0.0259 | 2.04 |

| T (K) | Mean U of Si | Mean U of Ti | Mean U of Se | Mean U of Pb |
| --- | --- | --- | --- | --- |
| 0 | 0.0025 | 0.0023 | 0.0022 | 0.0019 |
| 100 | 0.0057 | 0.0055 | 0.0063 | 0.0087 |
| 200 | 0.0100 | 0.0099 | 0.0118 | 0.0171 |
| 300 | 0.0145 | 0.0145 | 0.0175 | 0.0256 |
| 400 | 0.0190 | 0.0192 | 0.0232 | 0.0341 |
| 600 | 0.0283 | 0.0287 | 0.0348 | 0.0512 |
| 900 | 0.0422 | 0.0429 | 0.0521 | 0.0767 |

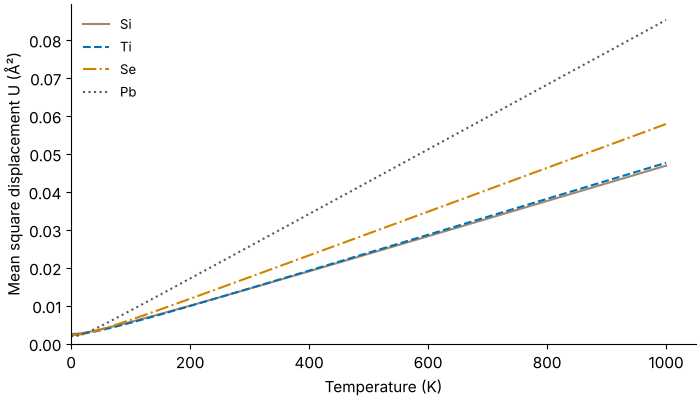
The harmonic mean square displacement along one direction in F2, averaged over directions and over each element's atoms. What remains at 0 K is zero-point motion.

### The strongest X-ray line, worked through

For 1 0 −5, d = 2.8918 Å, so 2θ = 30.90° and sin θ/λ = 0.1729 per Å. Each element's sum is over its atoms in the calculated cell of 56, and holds their phases and thermal factors.

| Element | f (electrons) | Sum, real part | Imaginary part |
| --- | --- | --- | --- |
| Si | 10.23 | 4.649 | 0.000 |
| Ti | 16.89 | 3.453 | 0.000 |
| Se | 28.13 | 28.568 | 0.000 |
| Pb | 71.72 | 1.896 | 0.000 |

Adding f times each sum gives |F| = 1045.4 electrons. The line's strength is |F|² times the number of equivalent reflections, 2, times the Lorentz and polarisation factor (1 + cos²2θ)/(sin²θ·cos θ) = 25.4. Neutrons have the same form without the factor 1 + cos²2θ.

### Lines

From 2θ = 3.1° to 70°, 494 distinct reflections reach 1% of the strongest for X-rays or for neutrons. These are the 150 strongest. Reflections that overlap are listed apart.

| h k l | d (Å) | 2θ (°) | Equivalents | X-ray F (electrons) | X-ray strength (strongest = 100) | Neutron F (fm) | Neutron strength (strongest = 100) |
| --- | --- | --- | --- | --- | --- | --- | --- |
| 0 0 1 | 16.6567 | 5.30 | 2 | 155.9 | 81.7 | 13.7 | 9.4 |
| 0 2 1 | 6.9628 | 12.70 | 2 | 113.3 | 7.4 | 44.7 | 17.5 |
| 0 2 −1 | 6.4748 | 13.67 | 2 | 150.4 | 11.3 | 27.1 | 5.6 |
| 1 0 1 | 5.8286 | 15.19 | 2 | 116.3 | 5.4 | 16.0 | 1.6 |
| 0 2 2 | 5.7903 | 15.29 | 2 | 328.0 | 42.7 | 38.9 | 9.2 |
| 1 1 0 | 5.7428 | 15.42 | 2 | 121.7 | 5.8 | 11.8 | 0.8 |
| 1 0 −1 | 5.7119 | 15.50 | 2 | 152.6 | 9.0 | 10.6 | 0.7 |
| 1 −1 0 | 5.6012 | 15.81 | 2 | 127.6 | 6.0 | 5.7 | 0.2 |
| 0 0 3 | 5.5522 | 15.95 | 2 | 186.8 | 12.7 | 36.8 | 7.6 |
| 1 1 1 | 5.5460 | 15.97 | 2 | 144.8 | 7.6 | 1.4 | 0.0 |
| 0 2 −2 | 5.2501 | 16.87 | 2 | 229.8 | 17.1 | 5.3 | 0.1 |
| 1 0 −2 | 4.8754 | 18.18 | 2 | 155.8 | 6.7 | 24.9 | 2.7 |
| 1 1 −2 | 4.5851 | 19.34 | 2 | 149.3 | 5.5 | 7.5 | 0.2 |
| −1 2 1 | 4.5072 | 19.68 | 2 | 211.4 | 10.6 | 51.9 | 10.0 |
| 1 2 −1 | 4.5016 | 19.71 | 2 | 175.8 | 7.3 | 22.5 | 1.9 |
| 1 2 2 | 4.3235 | 20.53 | 2 | 194.2 | 8.2 | 44.2 | 6.7 |
| 0 2 −3 | 4.2290 | 20.99 | 2 | 163.1 | 5.5 | 27.0 | 2.4 |
| 1 1 3 | 4.1339 | 21.48 | 2 | 218.8 | 9.4 | 40.9 | 5.3 |
| 1 −2 2 | 3.9823 | 22.31 | 2 | 359.8 | 23.6 | 69.0 | 13.9 |
| 1 −1 3 | 3.9250 | 22.64 | 2 | 355.9 | 22.4 | 59.7 | 10.1 |
| 0 4 0 | 3.6627 | 24.28 | 2 | 208.8 | 6.7 | 6.8 | 0.1 |
| −1 2 3 | 3.6262 | 24.53 | 2 | 283.7 | 12.0 | 10.9 | 0.3 |
| 1 −3 1 | 3.6246 | 24.54 | 2 | 238.3 | 8.5 | 53.3 | 6.9 |
| 1 −2 3 | 3.4904 | 25.50 | 2 | 223.8 | 6.9 | 64.2 | 9.3 |
| 1 1 4 | 3.4851 | 25.54 | 2 | 235.5 | 7.6 | 66.1 | 9.8 |
| 0 4 2 | 3.4814 | 25.57 | 2 | 669.7 | 61.4 | 157.7 | 55.7 |
| 0 2 −4 | 3.4761 | 25.61 | 2 | 125.5 | 2.1 | 59.9 | 8.0 |
| 1 0 −4 | 3.3994 | 26.19 | 2 | 269.1 | 9.4 | 72.4 | 11.2 |
| 1 −3 2 | 3.3569 | 26.53 | 2 | 479.0 | 29.1 | 128.8 | 34.6 |
| 1 3 3 | 3.3446 | 26.63 | 2 | 326.8 | 13.4 | 30.7 | 2.0 |
| 1 −1 4 | 3.3271 | 26.77 | 2 | 214.4 | 5.7 | 18.7 | 0.7 |
| 0 4 −2 | 3.2374 | 27.53 | 2 | 431.7 | 21.8 | 116.1 | 26.2 |
| 0 4 3 | 3.2058 | 27.81 | 2 | 408.0 | 19.1 | 147.6 | 41.5 |
| −1 2 4 | 3.1580 | 28.24 | 2 | 390.4 | 16.9 | 66.0 | 8.1 |
| 1 4 2 | 3.0916 | 28.86 | 2 | 379.6 | 15.3 | 61.8 | 6.8 |
| 2 0 0 | 3.0750 | 29.01 | 2 | 171.7 | 3.1 | 57.5 | 5.8 |
| 1 −3 3 | 3.0348 | 29.41 | 2 | 189.8 | 3.7 | 77.6 | 10.3 |
| 2 1 0 | 3.0308 | 29.45 | 2 | 411.7 | 17.2 | 180.6 | 55.8 |
| 2 1 1 | 3.0090 | 29.67 | 2 | 499.3 | 24.9 | 100.8 | 17.2 |
| 1 3 4 | 2.9934 | 29.82 | 2 | 233.0 | 5.4 | 23.4 | 0.9 |
| 2 −1 0 | 2.9885 | 29.87 | 2 | 484.2 | 23.1 | 127.2 | 26.9 |
| −1 4 2 | 2.9713 | 30.05 | 2 | 298.6 | 8.7 | 101.3 | 16.9 |
| 1 1 5 | 2.9701 | 30.06 | 2 | 420.5 | 17.2 | 148.6 | 36.3 |
| 1 0 5 | 2.9681 | 30.08 | 2 | 383.7 | 14.3 | 107.9 | 19.1 |
| 2 1 −1 | 2.9554 | 30.22 | 2 | 216.3 | 4.5 | 108.5 | 19.2 |
| 0 4 −3 | 2.9278 | 30.51 | 2 | 634.4 | 37.8 | 172.5 | 47.6 |
| 0 2 −5 | 2.9259 | 30.53 | 2 | 325.1 | 9.9 | 75.7 | 9.2 |
| 1 4 3 | 2.9011 | 30.80 | 2 | 290.2 | 7.8 | 60.2 | 5.7 |
| 2 1 2 | 2.8960 | 30.85 | 2 | 362.3 | 12.1 | 107.2 | 18.0 |
| 1 0 −5 | 2.8918 | 30.90 | 2 | 1045.4 | 100.0 | 252.9 | 100.0 |
| 1 4 −2 | 2.8872 | 30.95 | 2 | 501.1 | 22.9 | 131.8 | 27.1 |
| −1 1 5 | 2.8750 | 31.08 | 2 | 395.7 | 14.1 | 91.7 | 13.0 |
| 1 2 5 | 2.8568 | 31.28 | 2 | 202.4 | 3.6 | 83.5 | 10.7 |
| 1 −4 2 | 2.8428 | 31.44 | 2 | 184.2 | 3.0 | 63.0 | 6.0 |
| 2 −1 2 | 2.8220 | 31.68 | 2 | 452.7 | 17.8 | 72.5 | 7.8 |
| 2 1 −2 | 2.8025 | 31.91 | 2 | 323.8 | 9.0 | 82.2 | 9.9 |
| −1 4 3 | 2.7878 | 32.08 | 2 | 538.1 | 24.4 | 138.8 | 28.1 |
| 1 5 1 | 2.6920 | 33.25 | 2 | 410.9 | 13.2 | 62.2 | 5.3 |
| 1 3 5 | 2.6630 | 33.63 | 2 | 249.2 | 4.7 | 72.3 | 7.0 |
| 1 4 −3 | 2.6554 | 33.73 | 2 | 368.3 | 10.3 | 73.6 | 7.2 |
| 2 3 0 | 2.6442 | 33.87 | 2 | 302.8 | 6.9 | 66.3 | 5.8 |
| 2 −1 3 | 2.6428 | 33.89 | 2 | 511.7 | 19.6 | 81.2 | 8.7 |
| 1 5 2 | 2.6337 | 34.01 | 2 | 399.6 | 11.9 | 94.6 | 11.7 |
| 0 4 −4 | 2.6250 | 34.13 | 2 | 134.8 | 1.3 | 78.5 | 8.0 |
| 2 1 −3 | 2.6050 | 34.40 | 2 | 251.5 | 4.6 | 59.9 | 4.6 |
| 2 3 2 | 2.5805 | 34.74 | 2 | 350.9 | 8.7 | 55.0 | 3.8 |
| −1 4 4 | 2.5710 | 34.87 | 2 | 265.1 | 4.9 | 78.8 | 7.8 |
| 1 1 6 | 2.5684 | 34.90 | 2 | 404.8 | 11.5 | 52.3 | 3.4 |
| 2 −3 0 | 2.5621 | 34.99 | 2 | 348.4 | 8.5 | 46.5 | 2.7 |
| 2 −3 1 | 2.5225 | 35.56 | 2 | 389.9 | 10.3 | 77.9 | 7.3 |
| 1 0 −6 | 2.5013 | 35.87 | 2 | 381.2 | 9.6 | 36.5 | 1.6 |
| 1 5 −2 | 2.4789 | 36.21 | 2 | 266.8 | 4.6 | 59.3 | 4.1 |
| 1 −1 6 | 2.4782 | 36.22 | 2 | 340.7 | 7.5 | 74.6 | 6.5 |
| −2 3 2 | 2.4667 | 36.39 | 2 | 250.0 | 4.0 | 99.6 | 11.5 |
| 2 3 −2 | 2.4640 | 36.44 | 2 | 312.1 | 6.2 | 32.3 | 1.2 |
| 2 −3 2 | 2.4313 | 36.94 | 2 | 215.2 | 2.9 | 73.2 | 6.0 |
| 1 3 6 | 2.3727 | 37.89 | 2 | 265.2 | 4.1 | 69.3 | 5.1 |
| −2 3 3 | 2.3494 | 38.28 | 2 | 471.4 | 12.7 | 90.1 | 8.5 |
| 0 6 3 | 2.3209 | 38.77 | 2 | 336.2 | 6.3 | 99.1 | 10.1 |
| 2 3 4 | 2.3177 | 38.82 | 2 | 370.0 | 7.6 | 122.1 | 15.3 |
| 2 1 5 | 2.3011 | 39.12 | 2 | 363.5 | 7.2 | 58.6 | 3.5 |
| 1 −6 0 | 2.2427 | 40.18 | 2 | 282.6 | 4.1 | 92.5 | 8.3 |
| 0 2 −7 | 2.2004 | 40.98 | 2 | 402.1 | 8.0 | 117.0 | 12.8 |
| 1 −3 6 | 2.1753 | 41.48 | 2 | 369.7 | 6.6 | 69.6 | 4.4 |
| 2 5 0 | 2.1593 | 41.80 | 2 | 429.4 | 8.7 | 74.4 | 5.0 |
| 0 6 −3 | 2.1583 | 41.82 | 2 | 384.5 | 7.0 | 65.4 | 3.8 |
| 2 5 3 | 2.0799 | 43.47 | 2 | 815.8 | 28.7 | 237.2 | 47.2 |
| 0 3 −7 | 2.0607 | 43.90 | 2 | 221.4 | 2.1 | 94.7 | 7.4 |
| 2 −3 5 | 2.0061 | 45.16 | 2 | 344.7 | 4.7 | 43.3 | 1.5 |
| 2 5 4 | 1.9955 | 45.42 | 2 | 234.3 | 2.1 | 83.2 | 5.4 |
| −1 7 1 | 1.9660 | 46.13 | 2 | 415.9 | 6.5 | 128.5 | 12.5 |
| 1 −7 0 | 1.9606 | 46.27 | 2 | 432.2 | 7.0 | 140.7 | 14.9 |
| 0 2 −8 | 1.9528 | 46.46 | 2 | 231.8 | 2.0 | 105.4 | 8.3 |
| −1 4 7 | 1.9523 | 46.48 | 2 | 392.7 | 5.7 | 137.6 | 14.1 |
| 1 −1 8 | 1.9457 | 46.64 | 2 | 353.3 | 4.6 | 58.7 | 2.6 |
| 2 −5 3 | 1.9214 | 47.27 | 2 | 370.3 | 4.9 | 67.7 | 3.3 |
| 0 4 −7 | 1.9113 | 47.53 | 2 | 371.1 | 4.9 | 129.6 | 12.1 |
| 3 −1 3 | 1.9093 | 47.59 | 2 | 422.3 | 6.3 | 130.3 | 12.2 |
| 0 4 8 | 1.8918 | 48.05 | 2 | 460.8 | 7.3 | 101.2 | 7.2 |
| −3 1 3 | 1.8884 | 48.15 | 2 | 502.4 | 8.7 | 102.2 | 7.4 |
| 3 1 −3 | 1.8878 | 48.16 | 2 | 370.1 | 4.7 | 114.8 | 9.3 |
| 3 3 −1 | 1.8873 | 48.18 | 2 | 397.2 | 5.4 | 117.7 | 9.7 |
| 0 6 −5 | 1.8830 | 48.29 | 2 | 413.3 | 5.8 | 131.0 | 12.0 |
| 3 −2 3 | 1.8473 | 49.29 | 2 | 472.0 | 7.2 | 136.0 | 12.5 |
| 2 5 −4 | 1.8470 | 49.30 | 2 | 349.8 | 4.0 | 86.4 | 5.0 |
| 3 −3 2 | 1.8182 | 50.13 | 2 | 531.1 | 8.8 | 174.4 | 20.0 |
| 0 8 −1 | 1.8012 | 50.64 | 2 | 318.8 | 3.1 | 90.0 | 5.2 |
| 3 1 −4 | 1.8005 | 50.66 | 2 | 277.6 | 2.4 | 96.9 | 6.1 |
| 0 6 7 | 1.7947 | 50.83 | 2 | 235.9 | 1.7 | 84.2 | 4.6 |
| −1 4 8 | 1.7851 | 51.13 | 2 | 271.6 | 2.2 | 145.3 | 13.4 |
| 1 8 1 | 1.7819 | 51.23 | 2 | 342.3 | 3.5 | 139.4 | 12.3 |
| 3 1 5 | 1.7754 | 51.43 | 2 | 282.4 | 2.4 | 90.1 | 5.1 |
| 1 8 2 | 1.7714 | 51.55 | 2 | 321.9 | 3.0 | 89.0 | 5.0 |
| 3 2 5 | 1.7545 | 52.09 | 2 | 389.6 | 4.4 | 103.2 | 6.6 |
| −1 8 1 | 1.7445 | 52.41 | 2 | 614.9 | 10.7 | 166.6 | 17.0 |
| 1 5 8 | 1.7340 | 52.75 | 2 | 654.2 | 11.9 | 188.1 | 21.4 |
| 2 −3 7 | 1.7216 | 53.16 | 2 | 537.3 | 7.9 | 189.5 | 21.4 |
| 2 −1 8 | 1.7166 | 53.33 | 2 | 547.4 | 8.1 | 153.4 | 14.0 |
| −3 1 5 | 1.7147 | 53.39 | 2 | 456.8 | 5.7 | 162.5 | 15.6 |
| 3 3 5 | 1.7105 | 53.53 | 2 | 526.5 | 7.5 | 144.8 | 12.4 |
| 3 1 −5 | 1.7061 | 53.68 | 2 | 384.3 | 4.0 | 188.5 | 20.9 |
| 3 5 2 | 1.7013 | 53.84 | 2 | 147.3 | 0.6 | 103.5 | 6.3 |
| 0 7 −5 | 1.6985 | 53.94 | 2 | 262.7 | 1.8 | 88.9 | 4.6 |
| 3 5 −1 | 1.6849 | 54.41 | 2 | 379.8 | 3.7 | 97.6 | 5.5 |
| 2 5 7 | 1.6799 | 54.58 | 2 | 142.8 | 0.5 | 97.6 | 5.4 |
| 0 1 10 | 1.6736 | 54.81 | 2 | 338.4 | 2.9 | 106.9 | 6.5 |
| 1 4 −8 | 1.6685 | 54.99 | 2 | 459.5 | 5.3 | 157.5 | 14.0 |
| 0 2 10 | 1.6599 | 55.30 | 2 | 301.6 | 2.3 | 150.8 | 12.8 |
| 3 5 −2 | 1.6464 | 55.79 | 2 | 433.6 | 4.6 | 157.1 | 13.6 |
| 2 −5 6 | 1.6294 | 56.43 | 2 | 336.4 | 2.7 | 109.5 | 6.5 |
| 0 8 −4 | 1.6187 | 56.83 | 2 | 439.1 | 4.5 | 142.1 | 10.8 |
| 2 4 −7 | 1.6184 | 56.84 | 2 | 380.4 | 3.4 | 106.3 | 6.1 |
| 0 8 6 | 1.6029 | 57.44 | 2 | 335.2 | 2.6 | 112.7 | 6.7 |
| 0 4 10 | 1.5758 | 58.53 | 2 | 256.7 | 1.4 | 98.2 | 4.9 |
| 2 7 −4 | 1.5650 | 58.97 | 2 | 211.0 | 1.0 | 111.7 | 6.3 |
| 2 7 6 | 1.5584 | 59.25 | 2 | 183.3 | 0.7 | 117.2 | 6.9 |
| −2 7 5 | 1.5563 | 59.33 | 2 | 377.1 | 3.0 | 120.2 | 7.3 |
| 2 −7 4 | 1.5425 | 59.92 | 2 | 334.3 | 2.3 | 113.9 | 6.4 |
| 3 −6 1 | 1.5316 | 60.39 | 2 | 336.4 | 2.3 | 102.8 | 5.2 |
| 4 2 0 | 1.5154 | 61.10 | 2 | 522.2 | 5.4 | 120.6 | 7.0 |
| 0 0 11 | 1.5142 | 61.16 | 2 | 269.7 | 1.5 | 111.7 | 6.0 |
| 2 1 10 | 1.4922 | 62.16 | 2 | 281.4 | 1.5 | 109.3 | 5.6 |
| −3 3 7 | 1.4755 | 62.94 | 2 | 357.0 | 2.4 | 134.5 | 8.3 |
| −4 2 2 | 1.4682 | 63.29 | 2 | 458.1 | 3.9 | 131.0 | 7.8 |
| 2 3 10 | 1.4632 | 63.53 | 2 | 585.7 | 6.3 | 172.6 | 13.5 |
| 2 9 0 | 1.4600 | 63.69 | 2 | 433.6 | 3.4 | 123.4 | 6.9 |
| −2 1 10 | 1.4487 | 64.24 | 2 | 449.1 | 3.6 | 119.4 | 6.4 |
| 2 8 −4 | 1.4436 | 64.50 | 2 | 225.8 | 0.9 | 101.5 | 4.6 |
| 3 2 9 | 1.3962 | 66.97 | 2 | 326.3 | 1.7 | 107.7 | 4.9 |
| −3 7 4 | 1.3802 | 67.85 | 2 | 333.9 | 1.8 | 106.2 | 4.7 |

## Limits

As a test, six supercells were drawn from the harmonic phonons' own distribution of displacements, with zero-point motion. This is the rms force that the harmonic constants miss in them, as a share of the whole, at the first of 100, 300 and 600 K where it passes 40%. The test's supercell is smaller than the phonons', and has harmonic constants of its own. A large share need not shift an element's mean frequency much.

| T (K) | All atoms of F2 | Si | Ti | Se | Pb |
| --- | --- | --- | --- | --- | --- |
| 600 | 32% | 27% | 36% | 31% | 55% |

Texture, absorption, anomalous scattering and diffuse scattering are left out. Each ordering is periodic, so lines that come only from its order would be weaker, broader or absent in a disordered sample. For Pb in F2 55% of the rms force isn't harmonic at 600 K, so that element's motion is rough from there. No separate long-range electric term is added to the phonons, so the splitting of longitudinal from transverse optical modes is missing at Γ and rough near it.




The expansion behind the warm cell proved to hang on the size of the strains used to find it, so that cell and its lines' angles
  are rough.

Further known sources of error: the mesh of k-points or wave vectors; the form of the fit or interpolation.